# Raman spectrum: ZrBClO3, polymorph S1

The nominal charges in ZrBClO3 are Zr +4, B +3, Cl -1 and O -2.

## The Raman tensors

A vibration scatters light if it changes the polarisability. The modes are from r²SCAN+rVV10. Third-order perturbation theory in r²SCAN, in our DFT code, gives how a shift of each atom changes the cell's polarisability. It bounds its own error by the change between its k-meshes and by a sum rule.

It returned these slopes of the polarisability in Å², for a shift of each atom along each axis, and 0.0642 Å² as the bound on any one's error. They were then made to sum to zero over the atoms, and averaged over the symmetry.

| Atom | Shift | xx | yy | zz | yz | xz | xy |
| --- | --- | --- | --- | --- | --- | --- | --- |
| B1 | x | -0.5376 | -4.6234 | 1.1605 | 0.0000 | -2.0125 | 0.0000 |
| B1 | y | 0.0000 | 0.0000 | 0.0000 | -0.6947 | 0.0000 | 3.4270 |
| B1 | z | -0.7671 | 6.2064 | -5.4498 | 0.0000 | -0.6046 | 0.0000 |
| B2 | x | 0.5376 | 4.6234 | -1.1605 | 0.0000 | -2.0125 | 0.0000 |
| B2 | y | 0.0000 | 0.0000 | 0.0000 | -0.6947 | 0.0000 | -3.4270 |
| B2 | z | -0.7671 | 6.2064 | -5.4498 | 0.0000 | 0.6046 | 0.0000 |
| B3 | x | -0.5376 | -4.6234 | 1.1605 | 0.0000 | 2.0125 | 0.0000 |
| B3 | y | 0.0000 | 0.0000 | 0.0000 | 0.6947 | 0.0000 | 3.4270 |
| B3 | z | 0.7671 | -6.2064 | 5.4498 | 0.0000 | -0.6046 | 0.0000 |
| B4 | x | 0.5376 | 4.6234 | -1.1605 | 0.0000 | 2.0125 | 0.0000 |
| B4 | y | 0.0000 | 0.0000 | 0.0000 | 0.6947 | 0.0000 | -3.4270 |
| B4 | z | 0.7671 | -6.2064 | 5.4498 | 0.0000 | 0.6046 | 0.0000 |
| O1 | x | 1.5712 | 1.3942 | 2.3184 | 0.6674 | 0.6652 | 1.3251 |
| O1 | y | 0.7282 | -5.2515 | 0.1343 | -1.9310 | 0.5121 | 0.2417 |
| O1 | z | 0.2014 | -0.5780 | 2.3858 | 0.3826 | 0.7524 | 1.0836 |
| O2 | x | -1.5712 | -1.3942 | -2.3184 | -0.6674 | -0.6652 | -1.3251 |
| O2 | y | -0.7282 | 5.2515 | -0.1343 | 1.9310 | -0.5121 | -0.2417 |
| O2 | z | -0.2014 | 0.5780 | -2.3858 | -0.3826 | -0.7524 | -1.0836 |
| O3 | x | -1.9185 | -2.5355 | -0.5073 | 0.0000 | -0.9496 | 0.0000 |
| O3 | y | 0.0000 | 0.0000 | 0.0000 | -0.9249 | 0.0000 | 0.0397 |
| O3 | z | -3.4453 | -6.7775 | -2.7027 | 0.0000 | -1.8582 | 0.0000 |
| O4 | x | 1.9185 | 2.5355 | 0.5073 | 0.0000 | 0.9496 | 0.0000 |
| O4 | y | 0.0000 | 0.0000 | 0.0000 | 0.9249 | 0.0000 | -0.0397 |
| O4 | z | 3.4453 | 6.7775 | 2.7027 | 0.0000 | 1.8582 | 0.0000 |
| O5 | x | -1.5712 | -1.3942 | -2.3184 | 0.6674 | 0.6652 | -1.3251 |
| O5 | y | -0.7282 | 5.2515 | -0.1343 | -1.9310 | 0.5121 | -0.2417 |
| O5 | z | 0.2014 | -0.5780 | 2.3858 | -0.3826 | -0.7524 | 1.0836 |
| O6 | x | -1.5712 | -1.3942 | -2.3184 | 0.6674 | -0.6652 | 1.3251 |
| O6 | y | 0.7282 | -5.2515 | 0.1343 | 1.9310 | 0.5121 | -0.2417 |
| O6 | z | -0.2014 | 0.5780 | -2.3858 | 0.3826 | -0.7524 | 1.0836 |
| O7 | x | 1.5712 | 1.3942 | 2.3184 | 0.6674 | -0.6652 | -1.3251 |
| O7 | y | -0.7282 | 5.2515 | -0.1343 | 1.9310 | 0.5121 | 0.2417 |
| O7 | z | -0.2014 | 0.5780 | -2.3858 | -0.3826 | 0.7524 | 1.0836 |
| O8 | x | 1.9185 | 2.5355 | 0.5073 | 0.0000 | -0.9496 | 0.0000 |
| O8 | y | 0.0000 | 0.0000 | 0.0000 | -0.9249 | 0.0000 | -0.0397 |
| O8 | z | -3.4453 | -6.7775 | -2.7027 | 0.0000 | 1.8582 | 0.0000 |
| O9 | x | -1.5712 | -1.3942 | -2.3184 | -0.6674 | 0.6652 | 1.3251 |
| O9 | y | 0.7282 | -5.2515 | 0.1343 | -1.9310 | -0.5121 | -0.2417 |
| O9 | z | 0.2014 | -0.5780 | 2.3858 | 0.3826 | -0.7524 | -1.0836 |
| O10 | x | 1.5712 | 1.3942 | 2.3184 | -0.6674 | 0.6652 | -1.3251 |
| O10 | y | -0.7282 | 5.2515 | -0.1343 | -1.9310 | -0.5121 | 0.2417 |
| O10 | z | 0.2014 | -0.5780 | 2.3858 | -0.3826 | 0.7524 | -1.0836 |
| O11 | x | 1.5712 | 1.3942 | 2.3184 | -0.6674 | -0.6652 | 1.3251 |
| O11 | y | 0.7282 | -5.2515 | 0.1343 | 1.9310 | -0.5121 | 0.2417 |
| O11 | z | -0.2014 | 0.5780 | -2.3858 | 0.3826 | 0.7524 | -1.0836 |
| O12 | x | -1.9185 | -2.5355 | -0.5073 | 0.0000 | 0.9496 | 0.0000 |
| O12 | y | 0.0000 | 0.0000 | 0.0000 | 0.9249 | 0.0000 | 0.0397 |
| O12 | z | 3.4453 | 6.7775 | 2.7027 | 0.0000 | -1.8582 | 0.0000 |
| Cl1 | x | -1.1633 | 0.6358 | 2.2156 | 0.0000 | -2.5416 | 0.0000 |
| Cl1 | y | 0.0000 | 0.0000 | 0.0000 | -0.6327 | 0.0000 | 0.1065 |
| Cl1 | z | -2.2570 | -0.4301 | 0.7139 | 0.0000 | 1.6153 | 0.0000 |
| Cl2 | x | 1.1633 | -0.6358 | -2.2156 | 0.0000 | -2.5416 | 0.0000 |
| Cl2 | y | 0.0000 | 0.0000 | 0.0000 | -0.6327 | 0.0000 | -0.1065 |
| Cl2 | z | -2.2570 | -0.4301 | 0.7139 | 0.0000 | -1.6153 | 0.0000 |
| Cl3 | x | 1.1633 | -0.6358 | -2.2156 | 0.0000 | 2.5416 | 0.0000 |
| Cl3 | y | 0.0000 | 0.0000 | 0.0000 | 0.6327 | 0.0000 | -0.1065 |
| Cl3 | z | 2.2570 | 0.4301 | -0.7139 | 0.0000 | -1.6153 | 0.0000 |
| Cl4 | x | -1.1633 | 0.6358 | 2.2156 | 0.0000 | 2.5416 | 0.0000 |
| Cl4 | y | 0.0000 | 0.0000 | 0.0000 | 0.6327 | 0.0000 | 0.1065 |
| Cl4 | z | 2.2570 | 0.4301 | -0.7139 | 0.0000 | 1.6153 | 0.0000 |
| Zr1 | x | -1.2833 | -4.3044 | 2.1775 | 0.0000 | -2.9826 | 0.0000 |
| Zr1 | y | 0.0000 | 0.0000 | 0.0000 | -2.7240 | 0.0000 | -0.1226 |
| Zr1 | z | -2.5648 | -7.1589 | -9.3768 | 0.0000 | 2.3364 | 0.0000 |
| Zr2 | x | 1.2833 | 4.3044 | -2.1775 | 0.0000 | -2.9826 | 0.0000 |
| Zr2 | y | 0.0000 | 0.0000 | 0.0000 | -2.7240 | 0.0000 | 0.1226 |
| Zr2 | z | -2.5648 | -7.1589 | -9.3768 | 0.0000 | -2.3364 | 0.0000 |
| Zr3 | x | 1.2833 | 4.3044 | -2.1775 | 0.0000 | 2.9826 | 0.0000 |
| Zr3 | y | 0.0000 | 0.0000 | 0.0000 | 2.7240 | 0.0000 | 0.1226 |
| Zr3 | z | 2.5648 | 7.1589 | 9.3768 | 0.0000 | -2.3364 | 0.0000 |
| Zr4 | x | -1.2833 | -4.3044 | 2.1775 | 0.0000 | 2.9826 | 0.0000 |
| Zr4 | y | 0.0000 | 0.0000 | 0.0000 | 2.7240 | 0.0000 | -0.1226 |
| Zr4 | z | 2.5648 | 7.1589 | 9.3768 | 0.0000 | 2.3364 | 0.0000 |

Summing over the atoms with a mode's eigenvector, over the roots of the masses, gives its Raman tensor, in Å²/√amu. A degenerate mode has one for each partner.

| cm⁻¹ | Symmetry | xx | yy | zz | yz | xz | xy |
| --- | --- | --- | --- | --- | --- | --- | --- |
| 100.7 | Ag | -0.442 | -0.288 | 0.045 | 0.000 | 0.000 | 0.000 |
| 101.6 | B2g | 0.000 | 0.000 | 0.000 | 0.000 | -0.362 | 0.000 |
| 110.6 | B3g | 0.000 | 0.000 | 0.000 | 0.313 | 0.000 | 0.000 |
| 111.8 | B1g | 0.000 | 0.000 | 0.000 | 0.000 | 0.000 | 0.144 |
| 123.0 | Ag | 0.226 | 0.488 | 0.499 | 0.000 | 0.000 | 0.000 |
| 141.5 | B2g | 0.000 | 0.000 | 0.000 | 0.000 | 0.063 | 0.000 |
| 159.9 | Ag | -0.130 | -0.202 | -0.821 | 0.000 | 0.000 | 0.000 |
| 166.1 | B3g | 0.000 | 0.000 | 0.000 | 0.051 | 0.000 | 0.000 |
| 169.7 | B2g | 0.000 | 0.000 | 0.000 | 0.000 | -0.688 | 0.000 |
| 183.3 | B1g | 0.000 | 0.000 | 0.000 | 0.000 | 0.000 | -0.082 |
| 213.1 | B2g | 0.000 | 0.000 | 0.000 | 0.000 | 1.002 | 0.000 |
| 215.6 | Ag | 0.526 | 0.210 | -0.579 | 0.000 | 0.000 | 0.000 |
| 216.0 | B3g | 0.000 | 0.000 | 0.000 | 0.347 | 0.000 | 0.000 |
| 229.2 | B1g | 0.000 | 0.000 | 0.000 | 0.000 | 0.000 | 0.499 |
| 259.1 | Ag | -0.575 | -1.824 | -1.512 | 0.000 | 0.000 | 0.000 |
| 260.3 | B2g | 0.000 | 0.000 | 0.000 | 0.000 | -0.286 | 0.000 |
| 268.1 | B2g | 0.000 | 0.000 | 0.000 | 0.000 | -0.152 | 0.000 |
| 270.0 | Ag | 0.931 | -0.205 | -0.418 | 0.000 | 0.000 | 0.000 |
| 291.4 | B1g | 0.000 | 0.000 | 0.000 | 0.000 | 0.000 | 0.023 |
| 304.2 | B3g | 0.000 | 0.000 | 0.000 | 0.523 | 0.000 | 0.000 |
| 357.9 | B1g | 0.000 | 0.000 | 0.000 | 0.000 | 0.000 | -1.010 |
| 363.4 | B3g | 0.000 | 0.000 | 0.000 | 1.548 | 0.000 | 0.000 |
| 428.2 | Ag | 0.106 | 0.954 | 0.356 | 0.000 | 0.000 | 0.000 |
| 465.4 | B2g | 0.000 | 0.000 | 0.000 | 0.000 | -0.131 | 0.000 |
| 608.3 | B1g | 0.000 | 0.000 | 0.000 | 0.000 | 0.000 | 0.168 |
| 609.7 | B3g | 0.000 | 0.000 | 0.000 | 0.095 | 0.000 | 0.000 |
| 650.7 | Ag | 0.455 | 0.188 | 1.626 | 0.000 | 0.000 | 0.000 |
| 667.2 | B2g | 0.000 | 0.000 | 0.000 | 0.000 | -0.642 | 0.000 |
| 735.5 | B2g | 0.000 | 0.000 | 0.000 | 0.000 | 1.102 | 0.000 |
| 736.2 | Ag | 0.987 | 2.792 | 2.481 | 0.000 | 0.000 | 0.000 |
| 1075.7 | B2g | 0.000 | 0.000 | 0.000 | 0.000 | -1.285 | 0.000 |
| 1086.9 | Ag | -1.896 | 0.651 | -2.215 | 0.000 | 0.000 | 0.000 |
| 1199.1 | B3g | 0.000 | 0.000 | 0.000 | 0.149 | 0.000 | 0.000 |
| 1204.2 | B1g | 0.000 | 0.000 | 0.000 | 0.000 | 0.000 | -2.125 |
| 1367.6 | Ag | -0.546 | -6.354 | 2.458 | 0.000 | 0.000 | 0.000 |
| 1509.6 | B2g | 0.000 | 0.000 | 0.000 | 0.000 | 0.008 | 0.000 |

## The lines of a powder

A powder sees only a tensor's mean a and its anisotropy γ, summed in squares over any partners. The activity, here for each primitive cell, is 45a² + 7γ², and the depolarisation ratio is 3γ²/(45a² + 4γ²), which is 0.75 unless the mode keeps the whole symmetry. For the strongest line, at 259 cm⁻¹ (Ag), a² = 1.6997 and γ² = 1.2684 Å⁴/amu, so 45a² + 7γ² = 85.36. A line's area is the activity times (ν₀ − ν)⁴ (n + 1)/ν, where ν₀ is the laser's 18,797 cm⁻¹ and n is the mode's occupation, here 0.406 at 300 K. As the share of the light that is sent straight back, this line's is 89.5 × 10⁻⁹ per cm and steradian.

| cm⁻¹ | Symmetry | a² | γ² | Activity (Å⁴/amu) | Depolarisation | Area (strongest = 100) | Kinetic energy and motion |
| --- | --- | --- | --- | --- | --- | --- | --- |
| 100.7 | Ag | 0.0521 | 0.186 | 3.64 | 0.18 | 21.1 | O 52%, Zr 33%; shifts BO₃ groups |
| 101.6 | B2g | 0 | 0.393 | 2.75 | 0.75 | 15.7 | Cl 61%, Zr 21% |
| 110.6 | B3g | 0 | 0.294 | 2.06 | 0.75 | 10.1 | Cl 90% |
| 111.8 | B1g | 0 | 0.0626 | 0.438 | 0.75 | 2.1 | Cl 94% |
| 123.0 | Ag | 0.164 | 0.0720 | 7.87 | 0.03 | 31.9 | Cl 95% |
| 141.5 | B2g | 0 | 0.0121 | 0.0844 | 0.75 | 0.3 | O 87%; turns BO₃ groups |
| 159.9 | Ag | 0.148 | 0.433 | 9.68 | 0.16 | 24.9 | Zr 69%, O 21% |
| 166.1 | B3g | 0 | 0.0078 | 0.0549 | 0.75 | 0.1 | O 73%, Zr 16%; turns BO₃ groups |
| 169.7 | B2g | 0 | 1.42 | 9.94 | 0.75 | 23.2 | Zr 57%, Cl 30% |
| 183.3 | B1g | 0 | 0.0202 | 0.141 | 0.75 | 0.3 | O 97%; turns BO₃ groups |
| 213.1 | B2g | 0 | 3.01 | 21.1 | 0.75 | 33.7 | Zr 48%, O 23%, Cl 18% |
| 215.6 | Ag | 0.0027 | 0.970 | 6.91 | 0.73 | 10.8 | Cl 72%, O 22% |
| 216.0 | B3g | 0 | 0.362 | 2.53 | 0.75 | 4.0 | O 58%, Zr 35% |
| 229.2 | B1g | 0 | 0.748 | 5.24 | 0.75 | 7.4 | Zr 70%, O 18% |
| 259.1 | Ag | 1.70 | 1.27 | 85.4 | 0.05 | 100.0 | Zr 75%, O 19% |
| 260.3 | B2g | 0 | 0.245 | 1.71 | 0.75 | 2.0 | Cl 78% |
| 268.1 | B2g | 0 | 0.0691 | 0.484 | 0.75 | 0.5 | Zr 45%, O 41% |
| 270.0 | Ag | 0.0105 | 1.58 | 11.5 | 0.70 | 12.7 | O 74%, Cl 23%; turns BO₃ groups |
| 291.4 | B1g | 0 | 0.0016 | 0.0112 | 0.75 | 0.0 | O 87% |
| 304.2 | B3g | 0 | 0.820 | 5.74 | 0.75 | 5.3 | O 67%, Zr 33% |
| 357.9 | B1g | 0 | 3.06 | 21.4 | 0.75 | 15.4 | O 81%; stretches Zr–O |
| 363.4 | B3g | 0 | 7.19 | 50.3 | 0.75 | 35.5 | O 82%; stretches Zr–O |
| 428.2 | Ag | 0.223 | 0.569 | 14.0 | 0.14 | 7.8 | O 86%; shifts BO₃ groups |
| 465.4 | B2g | 0 | 0.0512 | 0.358 | 0.75 | 0.2 | O 85%; shifts BO₃ groups |
| 608.3 | B1g | 0 | 0.0845 | 0.592 | 0.75 | 0.2 | O 81%; bends BO₃ groups |
| 609.7 | B3g | 0 | 0.0270 | 0.189 | 0.75 | 0.1 | O 80%, B 16%; bends BO₃ groups |
| 650.7 | Ag | 0.572 | 1.76 | 38.0 | 0.16 | 12.1 | B 76%, O 23%; bends BO₃ groups |
| 667.2 | B2g | 0 | 1.24 | 8.65 | 0.75 | 2.7 | B 68%, O 31%; bends BO₃ groups |
| 735.5 | B2g | 0 | 3.64 | 25.5 | 0.75 | 6.9 | O 72%, B 25%; bends BO₃ groups |
| 736.2 | Ag | 4.35 | 2.79 | 215 | 0.04 | 58.7 | O 79%, B 19%; bends BO₃ groups |
| 1075.7 | B2g | 0 | 4.95 | 34.7 | 0.75 | 5.8 | O 98%; stretches B–O symmetrically |
| 1086.9 | Ag | 1.33 | 7.40 | 112 | 0.25 | 18.6 | O 99%; stretches B–O symmetrically |
| 1199.1 | B3g | 0 | 0.0664 | 0.465 | 0.75 | 0.1 | B 67%, O 32%; stretches B–O out of phase |
| 1204.2 | B1g | 0 | 13.5 | 94.8 | 0.75 | 13.8 | B 68%, O 32%; stretches B–O out of phase |
| 1367.6 | Ag | 2.19 | 60.2 | 520 | 0.53 | 64.3 | B 73%, O 26%; stretches B–O out of phase |
| 1509.6 | B2g | 0 | 0.0002 | 0.0014 | 0.75 | 0.0 | B 69%, O 30%; stretches B–O out of phase |

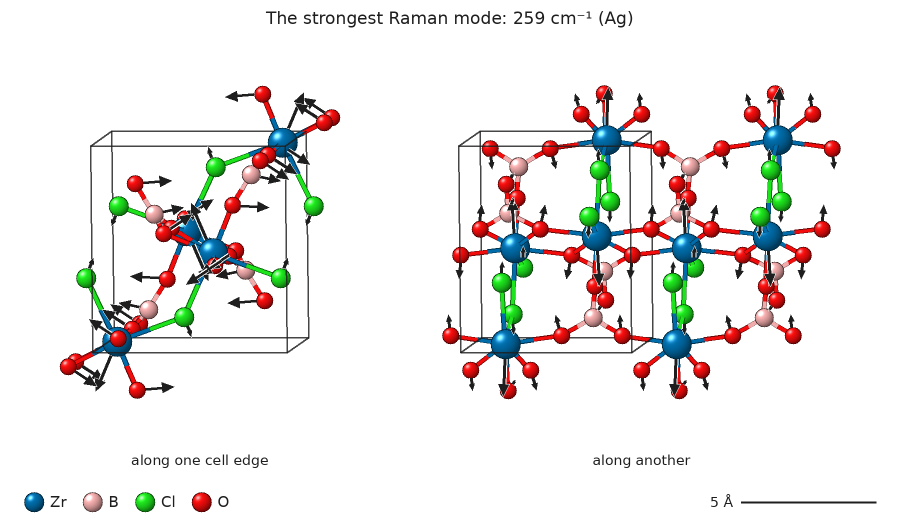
The strongest Raman mode of polymorph S1 of ZrBClO3, at 259 cm⁻¹ (Ag). Its kinetic energy and motion: Zr 75%, O 19%. The arrows give the atoms' displacements, much enlarged and seen along two edges of the cell. Those under 15% of the largest are left out.

With each line a Lorentzian of 6 cm⁻¹, an assumed width, the spectrum's peaks are as follows, in % of the tallest.

| cm⁻¹ | Height |
| --- | --- |
| 101 | 36.7 |
| 111 | 16.8 |
| 123 | 32.7 |
| 141 | 2.4 |
| 160 | 26.8 |
| 170 | 25.3 |
| 214 | 42.5 |
| 229 | 10.3 |
| 259 | 100.0 |
| 270 | 20.4 |
| 304 | 5.9 |
| 363 | 38.1 |
| 428 | 7.7 |
| 465 | 0.3 |
| 609 | 0.4 |
| 651 | 11.9 |
| 667 | 3.1 |
| 736 | 63.3 |
| 1076 | 6.9 |
| 1087 | 18.4 |
| 1204 | 13.5 |
| 1368 | 62.3 |

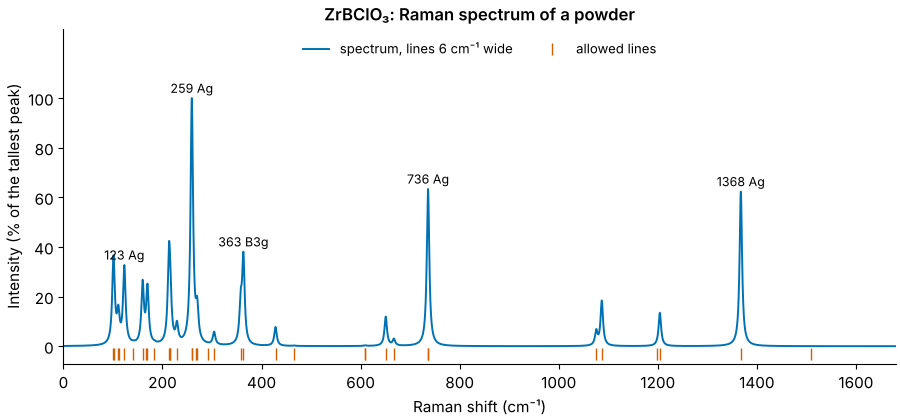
The Stokes Raman spectrum of a powder of polymorph S1 of ZrBClO3, for a laser at 532 nm and 300 K, with resonance left out, with an assumed width of 6 cm⁻¹. The ticks mark every real line that symmetry allows.

## Error bars

The program's bound of 0.0642 Å² is 1% of the largest slope, 9.38 Å². An area goes as a slope's square, so the strongest lines' areas are within about 2%, and weak lines' less well.

The error bars are numerical, and rounded up. They leave out the functional's own error, which is usually the larger, and all effects of temperature.

```
Our DFT code, r²SCAN, the Raman tensors by third-order perturbation theory: 24 atoms (Pnma at rest), 3×2×2 k-points, 500 eV, 11.0 min on 60 CPU threads (Intel(R) Xeon(R) Processor @ 2.30GHz)
```

## Limits

The polarisability is the static one. Widths are assumed, and overtones and longitudinal lines are left out.
